# Powder patterns and thermal motion: Ga2Sb5F21, polymorph S2

DFT here is VASP in r²SCAN+rVV10.

The nominal charges in Ga2Sb5F21 are Ga +3, Sb +3 and F -1.

The phonons here are calculated in the learned interatomic potential that was used for the structure search.

A powder pattern is how a laboratory would recognise the phase. The lines' places follow from the cell by Bragg's law, λ = 2d sin θ, and their strengths from the structure factor F = Σ f·exp(−2π² g·U·g)·exp(2πi g·r), summed over the atoms. Here g is the reciprocal vector of length 1/d, r an atom's place, U its tensor of mean square displacements, and f its scattering strength. For X-rays f starts at the atomic number and falls with sin θ/λ, and for neutrons it's a fixed length, which doesn't grow with the atomic number. Both come from standard tables for neutral, natural atoms. The wavelength is set to λ = 1.5406 Å (copper Kα₁) throughout.

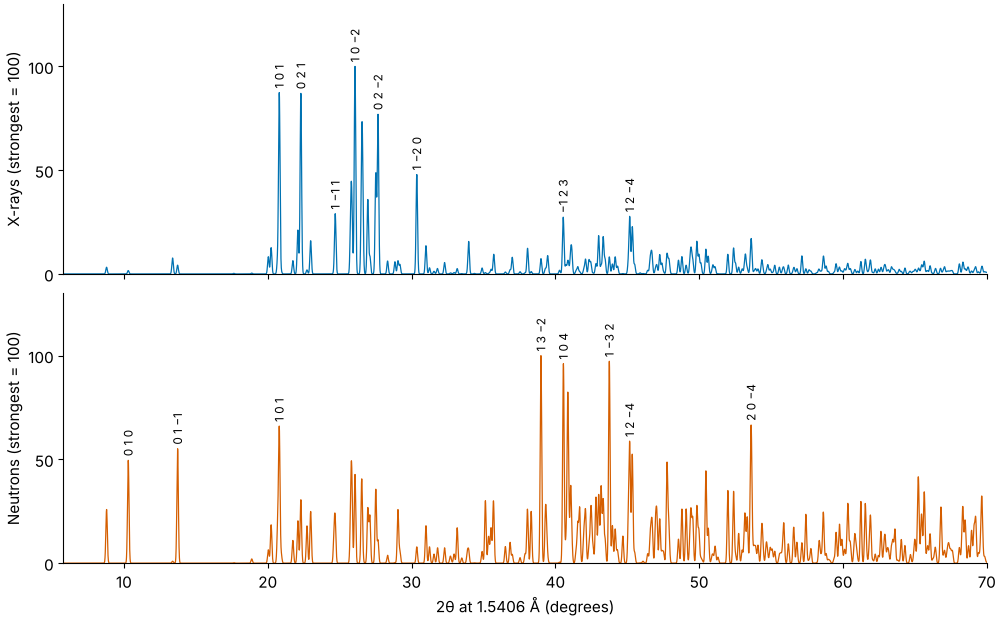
The calculated powder pattern of S2, for X-rays (top) and neutrons (bottom). Lines are given a full width of 0.12°, and some strong peaks are labelled, in the conventional cell of S2, by the reflection that adds the most at their top.

## Polymorph S2

DFT's static cell, in P1, has a = 4.724, b = 8.628 and c = 9.941 Å, with α = 88.5°, β = 89.3° and γ = 81.1°. The thermal strain comes from the learned potential's phonons in twelve strained cells. To first order it is the elastic compliance times Σ E·γ/V, where E is a mode's energy with its zero-point part, γ its Grüneisen tensor and V the volume. At 300 K that gives 0.67%, 0.78% and 1.10% along a, b and c. The cell then has a = 4.756, b = 8.695 and c = 10.051 Å, with α = 88.4°, β = 89.3° and γ = 80.8°, which is 2.5% larger in volume. The fractional coordinates are left as DFT's.

### Thermal motion

An atom of mass m has U = Σ E·e·e*/(m·ω²), averaged over the mesh's wave vectors and summed over the branches, where E is a mode's energy with its zero-point part and e the atom's part of its eigenvector. These come from the learned potential's harmonic phonons, on a mesh of 14×8×6. A finite mesh misses a little of the longest waves' motion. At 300 K the distinct sites have the following, in Å², with B = 8π²U for the mean.

| Element and Wyckoff letter | x | y | z | Least U | Middle | Greatest | Mean U | B |
| --- | --- | --- | --- | --- | --- | --- | --- | --- |
| F a | 0.5295 | 0.5338 | 0.1047 | 0.0130 | 0.0186 | 0.0448 | 0.0255 | 2.01 |
| F a | 0.0672 | 0.0223 | 0.7826 | 0.0159 | 0.0279 | 0.0299 | 0.0246 | 1.94 |
| F a | 0.7047 | 0.2213 | 0.6287 | 0.0110 | 0.0236 | 0.0288 | 0.0211 | 1.67 |
| F a | 0.5756 | 0.0103 | 0.9017 | 0.0141 | 0.0225 | 0.0320 | 0.0229 | 1.81 |
| F a | 0.2768 | 0.3267 | 0.2308 | 0.0113 | 0.0197 | 0.0279 | 0.0196 | 1.55 |
| F a | 0.1338 | 0.5750 | 0.9332 | 0.0120 | 0.0196 | 0.0345 | 0.0220 | 1.74 |
| F a | 0.7259 | 0.8116 | 0.1099 | 0.0154 | 0.0231 | 0.0316 | 0.0233 | 1.84 |
| F a | 0.2264 | 0.2703 | 0.4872 | 0.0114 | 0.0206 | 0.0289 | 0.0203 | 1.60 |
| F a | 0.5440 | 0.0568 | 0.3611 | 0.0140 | 0.0257 | 0.0378 | 0.0258 | 2.04 |
| F a | 0.2209 | 0.5740 | 0.4620 | 0.0103 | 0.0226 | 0.0271 | 0.0200 | 1.58 |
| F a | 0.1936 | 0.7988 | 0.2668 | 0.0137 | 0.0229 | 0.0488 | 0.0284 | 2.25 |
| F a | 0.6160 | 0.7163 | 0.8520 | 0.0107 | 0.0278 | 0.0322 | 0.0236 | 1.86 |
| F a | 0.8049 | 0.2417 | 0.1040 | 0.0143 | 0.0304 | 0.0534 | 0.0327 | 2.58 |
| F a | 0.3118 | 0.0576 | 0.1231 | 0.0114 | 0.0197 | 0.0401 | 0.0238 | 1.88 |
| F a | 0.7542 | 0.3983 | 0.8699 | 0.0107 | 0.0242 | 0.0305 | 0.0218 | 1.72 |
| F a | 0.7131 | 0.4071 | 0.4009 | 0.0123 | 0.0221 | 0.0298 | 0.0214 | 1.69 |
| F a | 0.7234 | 0.7590 | 0.4242 | 0.0160 | 0.0300 | 0.0434 | 0.0298 | 2.35 |
| F a | 0.0980 | 0.9746 | 0.5242 | 0.0120 | 0.0229 | 0.0317 | 0.0222 | 1.76 |
| F a | 0.2253 | 0.4235 | 0.7047 | 0.0102 | 0.0151 | 0.0236 | 0.0163 | 1.29 |
| F a | 0.0473 | 0.7403 | 0.6966 | 0.0105 | 0.0175 | 0.0313 | 0.0198 | 1.56 |
| F a | 0.6824 | 0.5446 | 0.6339 | 0.0104 | 0.0159 | 0.0244 | 0.0169 | 1.34 |
| Ga a | 0.4784 | 0.4014 | 0.5503 | 0.0105 | 0.0106 | 0.0111 | 0.0107 | 0.85 |
| Ga a | 0.9183 | 0.5643 | 0.7820 | 0.0096 | 0.0105 | 0.0114 | 0.0105 | 0.83 |
| Sb a | 0.1469 | 0.1329 | 0.3230 | 0.0098 | 0.0126 | 0.0144 | 0.0123 | 0.97 |
| Sb a | 0.7914 | 0.9666 | 0.6581 | 0.0117 | 0.0129 | 0.0171 | 0.0139 | 1.10 |
| Sb a | 0.4571 | 0.3439 | 0.0169 | 0.0105 | 0.0118 | 0.0188 | 0.0137 | 1.08 |
| Sb a | 0.9578 | 0.6305 | 0.3006 | 0.0106 | 0.0141 | 0.0247 | 0.0165 | 1.30 |
| Sb a | 0.3772 | 0.8588 | 0.0021 | 0.0104 | 0.0126 | 0.0156 | 0.0129 | 1.02 |

| T (K) | Mean U of F | Mean U of Ga | Mean U of Sb |
| --- | --- | --- | --- |
| 0 | 0.0048 | 0.0016 | 0.0016 |
| 100 | 0.0091 | 0.0040 | 0.0049 |
| 200 | 0.0158 | 0.0072 | 0.0093 |
| 300 | 0.0229 | 0.0106 | 0.0138 |
| 400 | 0.0302 | 0.0140 | 0.0184 |
| 600 | 0.0449 | 0.0209 | 0.0275 |
| 900 | 0.0670 | 0.0313 | 0.0412 |

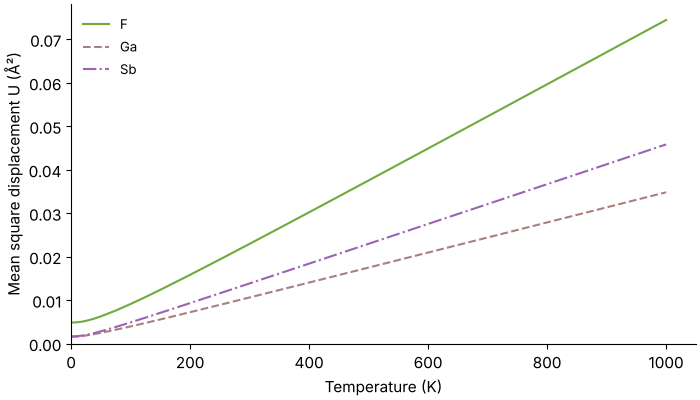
The harmonic mean square displacement along one direction in S2, averaged over directions and over each element's atoms. What remains at 0 K is zero-point motion.

### The strongest X-ray line, worked through

For 1 0 −2, d = 3.4155 Å, so 2θ = 26.07° and sin θ/λ = 0.1464 per Å. Each element's sum is over its atoms in the calculated cell of 28, and holds their phases and thermal factors.

| Element | f (electrons) | Sum, real part | Imaginary part |
| --- | --- | --- | --- |
| F | 7.62 | 0.189 | −2.248 |
| Ga | 26.91 | −1.305 | 1.460 |
| Sb | 44.29 | −4.090 | 2.056 |

Adding f times each sum gives |F| = 242.8 electrons. The line's strength is |F|² times the number of equivalent reflections, 2, times the Lorentz and polarisation factor (1 + cos²2θ)/(sin²θ·cos θ) = 36.5. Neutrons have the same form without the factor 1 + cos²2θ.

### Lines

From 2θ = 3.1° to 70°, 319 distinct reflections reach 1% of the strongest for X-rays or for neutrons. These are the 150 strongest. Reflections that overlap are listed apart.

| h k l | d (Å) | 2θ (°) | Equivalents | X-ray F (electrons) | X-ray strength (strongest = 100) | Neutron F (fm) | Neutron strength (strongest = 100) |
| --- | --- | --- | --- | --- | --- | --- | --- |
| 0 0 1 | 10.0464 | 8.79 | 2 | 14.3 | 3.2 | 8.7 | 26.6 |
| 0 1 0 | 8.5800 | 10.30 | 2 | 12.0 | 1.6 | 14.1 | 50.9 |
| 0 1 1 | 6.6094 | 13.39 | 2 | 33.8 | 7.7 | 2.5 | 1.0 |
| 0 1 −1 | 6.4427 | 13.73 | 2 | 25.8 | 4.2 | 19.8 | 56.6 |
| 1 1 0 | 4.4268 | 20.04 | 2 | 53.1 | 8.3 | 9.8 | 6.6 |
| 0 1 2 | 4.3846 | 20.24 | 2 | 66.4 | 12.7 | 16.8 | 19.0 |
| 0 2 0 | 4.2900 | 20.69 | 2 | 46.8 | 6.0 | 13.0 | 10.9 |
| 0 1 −2 | 4.2868 | 20.70 | 2 | 15.3 | 0.6 | 10.8 | 7.5 |
| 1 0 1 | 4.2665 | 20.80 | 2 | 178.7 | 86.9 | 32.1 | 65.7 |
| 1 1 1 | 4.0830 | 21.75 | 2 | 50.9 | 6.4 | 13.8 | 11.2 |
| 1 1 −1 | 4.0196 | 22.10 | 2 | 93.9 | 21.1 | 19.2 | 21.0 |
| 0 2 1 | 3.9827 | 22.30 | 2 | 192.3 | 87.0 | 23.7 | 31.4 |
| 0 2 −1 | 3.9090 | 22.73 | 2 | 29.4 | 1.9 | 18.5 | 18.4 |
| 1 −1 0 | 3.8661 | 22.99 | 2 | 85.1 | 16.0 | 22.0 | 25.6 |
| −1 1 1 | 3.6140 | 24.61 | 2 | 18.8 | 0.7 | 17.6 | 14.3 |
| 1 −1 1 | 3.6024 | 24.69 | 2 | 123.1 | 28.8 | 20.4 | 19.1 |
| 1 2 0 | 3.4535 | 25.78 | 2 | 128.4 | 28.6 | 26.4 | 29.5 |
| 1 0 2 | 3.4440 | 25.85 | 2 | 128.9 | 28.7 | 29.0 | 35.3 |
| 1 0 −2 | 3.4155 | 26.07 | 2 | 242.8 | 100.0 | 32.6 | 43.9 |
| 1 1 2 | 3.3567 | 26.53 | 2 | 175.0 | 50.1 | 31.6 | 39.9 |
| 0 0 3 | 3.3488 | 26.60 | 2 | 153.9 | 38.5 | 9.9 | 3.9 |
| 0 2 2 | 3.3047 | 26.96 | 2 | 150.4 | 35.7 | 26.0 | 26.2 |
| 1 1 −2 | 3.2867 | 27.11 | 2 | 72.0 | 8.1 | 23.0 | 20.3 |
| 1 2 −1 | 3.2392 | 27.51 | 2 | 178.1 | 48.0 | 31.3 | 36.5 |
| 0 2 −2 | 3.2213 | 27.67 | 2 | 226.1 | 76.4 | 17.5 | 11.2 |
| −1 1 2 | 3.0709 | 29.05 | 2 | 68.3 | 6.3 | 28.0 | 26.4 |
| 1 −2 0 | 2.9413 | 30.36 | 2 | 197.6 | 47.9 | 16.1 | 8.1 |
| 1 2 2 | 2.8823 | 31.00 | 2 | 107.7 | 13.6 | 25.0 | 18.5 |
| 0 3 0 | 2.8600 | 31.25 | 2 | 50.7 | 3.0 | 16.6 | 8.1 |
| 0 3 1 | 2.7696 | 32.30 | 2 | 71.5 | 5.5 | 16.6 | 7.6 |
| 1 1 3 | 2.6984 | 33.17 | 2 | 50.4 | 2.6 | 25.8 | 17.5 |
| 1 3 0 | 2.6368 | 33.97 | 2 | 127.3 | 15.6 | 15.5 | 6.0 |
| −1 2 2 | 2.5521 | 35.13 | 2 | 26.8 | 0.6 | 36.2 | 30.9 |
| −1 1 3 | 2.5373 | 35.35 | 2 | 8.8 | 0.1 | 22.3 | 11.6 |
| 1 −1 3 | 2.5253 | 35.52 | 2 | 7.7 | 0.1 | 22.3 | 11.5 |
| 0 3 2 | 2.5135 | 35.69 | 2 | 42.0 | 1.5 | 34.5 | 27.3 |
| 0 0 4 | 2.5116 | 35.72 | 2 | 97.3 | 8.2 | 13.3 | 4.0 |
| 0 3 −2 | 2.4582 | 36.52 | 2 | 33.7 | 0.9 | 19.3 | 8.2 |
| 1 2 3 | 2.4372 | 36.85 | 2 | 49.4 | 2.0 | 21.8 | 10.3 |
| 0 1 4 | 2.4274 | 37.00 | 2 | 100.2 | 8.0 | 14.1 | 4.3 |
| 1 3 2 | 2.3626 | 38.06 | 2 | 17.5 | 0.2 | 33.8 | 23.3 |
| 2 1 0 | 2.3620 | 38.07 | 2 | 127.2 | 12.1 | 13.0 | 3.5 |
| 2 0 0 | 2.3471 | 38.32 | 2 | 39.6 | 1.2 | 35.7 | 25.6 |
| 1 3 −2 | 2.3078 | 39.00 | 2 | 97.7 | 6.8 | 70.7 | 97.4 |
| 2 0 1 | 2.2898 | 39.32 | 2 | 48.8 | 1.7 | 35.2 | 23.8 |
| 1 −3 0 | 2.2855 | 39.39 | 2 | 34.3 | 0.8 | 24.7 | 11.7 |
| 2 0 −1 | 2.2813 | 39.47 | 2 | 111.0 | 8.5 | 8.8 | 1.5 |
| −1 2 3 | 2.2237 | 40.53 | 2 | 156.3 | 15.9 | 33.0 | 19.8 |
| 1 0 4 | 2.2223 | 40.56 | 2 | 135.2 | 11.9 | 64.7 | 76.2 |
| 2 2 0 | 2.2134 | 40.73 | 2 | 80.5 | 4.2 | 23.4 | 9.9 |
| 1 0 −4 | 2.2069 | 40.86 | 2 | 82.2 | 4.3 | 63.3 | 71.8 |
| 1 1 4 | 2.2046 | 40.90 | 2 | 53.2 | 1.8 | 25.3 | 11.4 |
| 0 3 3 | 2.2031 | 40.93 | 2 | 48.9 | 1.5 | 23.4 | 9.8 |
| 1 −2 3 | 2.1963 | 41.06 | 2 | 119.8 | 9.1 | 44.3 | 34.9 |
| 0 2 4 | 2.1923 | 41.14 | 2 | 124.9 | 9.8 | 23.4 | 9.7 |
| 2 2 1 | 2.1712 | 41.56 | 2 | 74.0 | 3.4 | 33.1 | 19.1 |
| 1 1 −4 | 2.1649 | 41.69 | 2 | 42.0 | 1.1 | 39.5 | 27.0 |
| 2 1 2 | 2.1504 | 41.98 | 2 | 57.8 | 2.0 | 25.7 | 11.3 |
| 0 4 0 | 2.1450 | 42.09 | 2 | 97.8 | 5.7 | 32.7 | 18.2 |
| 2 0 2 | 2.1332 | 42.33 | 2 | 105.0 | 6.5 | 21.6 | 7.8 |
| −2 1 1 | 2.1272 | 42.46 | 2 | 78.9 | 3.7 | 25.8 | 11.2 |
| 2 1 −2 | 2.1248 | 42.51 | 2 | 28.9 | 0.5 | 30.2 | 15.3 |
| 2 0 −2 | 2.1196 | 42.62 | 2 | 25.8 | 0.4 | 21.2 | 7.5 |
| −1 1 4 | 2.1108 | 42.81 | 2 | 74.7 | 3.2 | 34.5 | 19.7 |
| 0 4 1 | 2.1089 | 42.85 | 2 | 60.7 | 2.1 | 30.8 | 15.6 |
| 1 −1 4 | 2.1016 | 43.00 | 2 | 150.5 | 12.9 | 22.4 | 8.2 |
| 1 3 3 | 2.1010 | 43.02 | 2 | 99.2 | 5.6 | 39.6 | 25.7 |
| −1 3 2 | 2.0934 | 43.18 | 2 | 85.2 | 4.1 | 48.1 | 37.7 |
| 0 4 −1 | 2.0867 | 43.33 | 2 | 177.5 | 17.7 | 43.7 | 30.9 |
| 1 4 0 | 2.0807 | 43.46 | 2 | 111.6 | 7.0 | 26.8 | 11.5 |
| 1 −3 2 | 2.0674 | 43.75 | 2 | 122.3 | 8.2 | 79.3 | 100.0 |
| 1 2 4 | 2.0578 | 43.97 | 2 | 93.9 | 4.8 | 34.4 | 18.6 |
| 1 4 1 | 2.0492 | 44.16 | 2 | 123.4 | 8.2 | 32.7 | 16.8 |
| 1 4 −1 | 2.0259 | 44.69 | 2 | 18.4 | 0.2 | 29.6 | 13.4 |
| 2 2 −2 | 2.0098 | 45.07 | 2 | 96.2 | 4.8 | 26.6 | 10.7 |
| 0 0 5 | 2.0093 | 45.09 | 2 | 19.8 | 0.2 | 25.4 | 9.8 |
| 1 2 −4 | 2.0057 | 45.17 | 2 | 229.2 | 26.9 | 60.8 | 55.7 |
| 2 −1 2 | 1.9984 | 45.34 | 2 | 194.8 | 19.2 | 58.6 | 51.3 |
| 2 3 1 | 1.9478 | 46.59 | 2 | 114.1 | 6.2 | 27.9 | 11.1 |
| 1 4 2 | 1.9422 | 46.73 | 2 | 107.0 | 5.4 | 33.5 | 15.9 |
| 2 −2 0 | 1.9331 | 46.97 | 2 | 71.6 | 2.4 | 36.8 | 19.0 |
| 2 3 −1 | 1.9296 | 47.06 | 2 | 75.1 | 2.6 | 35.9 | 18.0 |
| −1 2 4 | 1.9219 | 47.26 | 2 | 141.6 | 9.3 | 39.7 | 21.9 |
| 1 4 −2 | 1.9031 | 47.75 | 2 | 101.6 | 4.7 | 39.4 | 21.3 |
| −1 3 3 | 1.9025 | 47.77 | 2 | 102.8 | 4.8 | 44.5 | 27.0 |
| 1 −2 4 | 1.8983 | 47.88 | 2 | 98.1 | 4.3 | 33.3 | 15.1 |
| 1 −3 3 | 1.8733 | 48.56 | 2 | 123.7 | 6.6 | 29.9 | 11.9 |
| 2 2 3 | 1.8648 | 48.80 | 2 | 137.3 | 8.1 | 42.7 | 24.0 |
| 2 3 2 | 1.8545 | 49.09 | 2 | 92.8 | 3.6 | 41.8 | 22.8 |
| 1 −4 0 | 1.8428 | 49.42 | 2 | 78.4 | 2.6 | 28.8 | 10.7 |
| 1 0 −5 | 1.8416 | 49.45 | 2 | 143.4 | 8.6 | 31.8 | 13.0 |
| 0 2 5 | 1.8379 | 49.56 | 2 | 122.5 | 6.2 | 40.3 | 20.9 |
| 2 2 −3 | 1.8287 | 49.82 | 2 | 144.6 | 8.6 | 33.8 | 14.5 |
| 0 4 3 | 1.8278 | 49.85 | 2 | 135.5 | 7.5 | 31.7 | 12.8 |
| 2 3 −2 | 1.8233 | 49.98 | 2 | 147.0 | 8.8 | 32.3 | 13.2 |
| −2 2 2 | 1.8070 | 50.46 | 2 | 168.5 | 11.3 | 57.3 | 40.9 |
| 2 −2 2 | 1.8012 | 50.64 | 2 | 101.4 | 4.1 | 32.2 | 12.8 |
| 1 2 5 | 1.7574 | 51.99 | 2 | 159.6 | 9.5 | 55.1 | 36.0 |
| 1 4 −3 | 1.7450 | 52.39 | 2 | 184.2 | 12.4 | 55.0 | 35.5 |
| 2 1 4 | 1.7341 | 52.74 | 2 | 95.5 | 3.3 | 35.6 | 14.7 |
| 2 0 4 | 1.7220 | 53.14 | 2 | 84.7 | 2.5 | 32.9 | 12.4 |
| 2 3 3 | 1.7205 | 53.19 | 2 | 72.9 | 1.9 | 33.5 | 12.9 |
| 0 5 0 | 1.7160 | 53.35 | 2 | 79.0 | 2.2 | 42.7 | 20.8 |
| 2 4 1 | 1.7095 | 53.56 | 2 | 120.3 | 5.0 | 50.1 | 28.3 |
| 2 0 −4 | 1.7077 | 53.62 | 2 | 171.7 | 10.2 | 49.4 | 27.5 |
| 2 1 −4 | 1.7075 | 53.63 | 2 | 110.1 | 4.2 | 47.3 | 25.2 |
| 2 4 −1 | 1.6942 | 54.09 | 2 | 84.1 | 2.4 | 28.3 | 8.9 |
| 2 −3 0 | 1.6869 | 54.34 | 2 | 113.5 | 4.3 | 31.5 | 10.9 |
| 1 5 1 | 1.6859 | 54.38 | 2 | 88.1 | 2.6 | 26.7 | 7.9 |
| −2 1 4 | 1.6441 | 55.88 | 2 | 84.3 | 2.2 | 34.8 | 12.8 |
| 0 1 −6 | 1.6355 | 56.20 | 2 | 113.7 | 4.0 | 30.2 | 9.6 |
| 1 4 4 | 1.6254 | 56.58 | 2 | 47.9 | 0.7 | 35.9 | 13.4 |
| 2 4 −2 | 1.6196 | 56.80 | 2 | 86.1 | 2.3 | 29.8 | 9.2 |
| 0 4 −4 | 1.6107 | 57.14 | 2 | 168.1 | 8.5 | 30.4 | 9.5 |
| −2 3 2 | 1.6036 | 57.42 | 2 | 91.1 | 2.5 | 48.0 | 23.3 |
| 1 4 −4 | 1.5801 | 58.35 | 2 | 60.5 | 1.0 | 31.7 | 9.9 |
| 0 2 6 | 1.5736 | 58.62 | 2 | 108.8 | 3.4 | 37.2 | 13.6 |
| 1 0 −6 | 1.5729 | 58.65 | 2 | 120.6 | 4.1 | 33.8 | 11.2 |
| 2 4 3 | 1.5519 | 59.52 | 2 | 118.3 | 3.8 | 37.6 | 13.5 |
| 0 2 −6 | 1.5463 | 59.76 | 2 | 104.3 | 2.9 | 43.9 | 18.4 |
| 2 1 5 | 1.5423 | 59.93 | 2 | 64.3 | 1.1 | 33.3 | 10.5 |
| 2 0 5 | 1.5327 | 60.34 | 2 | 126.9 | 4.3 | 53.9 | 27.2 |
| −1 3 5 | 1.5216 | 60.83 | 2 | 73.7 | 1.4 | 31.1 | 9.0 |
| 1 −5 1 | 1.5124 | 61.24 | 2 | 100.7 | 2.6 | 35.3 | 11.4 |
| −2 3 3 | 1.5122 | 61.25 | 2 | 111.4 | 3.2 | 45.5 | 19.0 |
| 3 1 −2 | 1.5056 | 61.55 | 2 | 157.7 | 6.3 | 55.6 | 28.2 |
| 3 −1 0 | 1.4977 | 61.91 | 2 | 136.3 | 4.7 | 33.0 | 9.8 |
| 3 0 2 | 1.4975 | 61.92 | 2 | 80.3 | 1.6 | 36.5 | 12.0 |
| 3 −1 1 | 1.4820 | 62.63 | 2 | 28.0 | 0.2 | 33.3 | 9.8 |
| 1 4 5 | 1.4666 | 63.37 | 2 | 117.5 | 3.3 | 29.3 | 7.5 |
| 3 3 1 | 1.4644 | 63.47 | 2 | 78.2 | 1.5 | 34.7 | 10.5 |
| 0 3 6 | 1.4615 | 63.61 | 2 | 65.9 | 1.0 | 43.7 | 16.6 |
| 2 5 2 | 1.4525 | 64.05 | 2 | 61.1 | 0.9 | 36.0 | 11.1 |
| 0 6 0 | 1.4300 | 65.19 | 2 | 20.0 | 0.1 | 34.1 | 9.7 |
| 0 3 −6 | 1.4289 | 65.24 | 2 | 95.4 | 2.0 | 62.5 | 32.7 |
| 1 4 −5 | 1.4250 | 65.44 | 2 | 40.9 | 0.4 | 30.1 | 7.6 |
| 1 6 1 | 1.4246 | 65.46 | 2 | 82.2 | 1.5 | 30.3 | 7.7 |
| 0 6 1 | 1.4209 | 65.66 | 2 | 149.5 | 4.9 | 60.0 | 29.8 |
| 1 6 −1 | 1.4133 | 66.05 | 2 | 120.3 | 3.1 | 40.6 | 13.6 |
| 3 −2 0 | 1.3997 | 66.78 | 2 | 108.4 | 2.5 | 38.5 | 12.0 |
| 3 2 −3 | 1.3988 | 66.83 | 2 | 40.0 | 0.3 | 48.5 | 19.0 |
| 0 2 7 | 1.3718 | 68.32 | 2 | 131.6 | 3.5 | 51.4 | 20.7 |
| 3 −1 3 | 1.3689 | 68.49 | 2 | 89.4 | 1.6 | 45.2 | 16.0 |
| 3 4 1 | 1.3646 | 68.73 | 2 | 94.8 | 1.8 | 32.9 | 8.4 |
| 3 3 3 | 1.3610 | 68.94 | 2 | 80.6 | 1.3 | 44.0 | 15.0 |
| 2 5 −3 | 1.3582 | 69.10 | 2 | 67.7 | 0.9 | 40.8 | 12.8 |
| 2 1 −6 | 1.3561 | 69.23 | 2 | 76.9 | 1.2 | 31.0 | 7.4 |
| 3 4 −1 | 1.3559 | 69.24 | 2 | 93.8 | 1.7 | 39.2 | 11.9 |
| 2 2 6 | 1.3492 | 69.63 | 2 | 90.7 | 1.6 | 48.9 | 18.3 |
| −3 2 2 | 1.3487 | 69.66 | 2 | 46.5 | 0.4 | 37.5 | 10.7 |

## Limits

As a test, six supercells were drawn from the harmonic phonons' own distribution of displacements, with zero-point motion. This is the rms force that the harmonic constants miss in them, as a share of the whole, at the first of 100, 300 and 600 K where it passes 40%. The test's supercell is smaller than the phonons', and has harmonic constants of its own. A large share need not shift an element's mean frequency much.

| T (K) | All atoms of S2 | F | Ga | Sb |
| --- | --- | --- | --- | --- |
| 600 | 42% | 43% | 39% | 43% |

Texture, absorption, anomalous scattering and diffuse scattering are left out. With the force constants interpolated between the supercell's own wave vectors, S2 has imaginary modes down to 0.65i THz, which are left out of any sum that meets them. At q = (0, 1/2, 0) in the conventional cell's reciprocal axes, interpolation gives 0.65i THz, and a supercell that holds that wave vector gives 0.70 THz. So that mode is an artefact of the interpolation. False softness tends to overstate the atoms' thermal motion, and makes other values that hang on the lowest modes less sure. In S2 42% of the rms force at 600 K isn't harmonic, so its values at that temperature and above are rough. No separate long-range electric term is added to the phonons, so the splitting of longitudinal from transverse optical modes is missing at Γ and rough near it.
